# Charges and bonding: Co12PbO19, polymorph S1

The nominal charges in Co12PbO19 are Co +3, Pb +2 and O -2.

It is one ordered structure, in space group R3m.

Bader's analysis divides space at the surfaces across which the electron density has no gradient, so that each nucleus has a basin. The basins were found in the density of all electrons, rebuilt from the projector-augmented waves, with the weights of Yu and Trinkle in critic2. The smooth valence density was then added up in them, since a grid can't resolve the cusps at the nuclei.

The cell has 64 atoms, and these vectors in Å, which fix the axes x, y and z and all fractional coordinates: a₁ = (-2.8004, 4.8504, 0.0000); a₂ = (2.8004, 4.8504, 0.0000); a₃ = (-2.8004, -1.6168, -21.8548). The density is that of r²SCAN+rVV10 in VASP at 600 eV, on a 5×5×1 mesh of k-points, and is tabulated on a grid of 96×96×384 points. A Hubbard U − J of 2.3 eV on the d shell of Co is added, as calculated in VASP for this composition, chosen within the range tried to match HSE06's moment, and the structure is kept as it was relaxed, without a U and with the relaxation's own spins. That relaxation ended with no gap. The spins are parallel, as in the relaxation, which need not be the lowest order.

```
       N       E                     dE             d eps       ncg     rms          rms(c)
DAV:   1     0.269480477649E+05    0.26948E+05   -0.23924E+05 26835   0.514E+03
DAV:   2     0.103704314681E+05   -0.16578E+05   -0.15363E+05 26010   0.213E+03
DAV:   3     0.248134960167E+04   -0.78891E+04   -0.74148E+04 32220   0.125E+03
DAV:   4     0.692986511164E+02   -0.24121E+04   -0.22221E+04 39930   0.967E+02
DAV:   5    -0.643840729378E+03   -0.71314E+03   -0.60896E+03 41355   0.665E+02
DAV:   6    -0.948451253329E+03   -0.30461E+03   -0.26722E+03 40410   0.425E+02    0.928E+01
DAV:   7    -0.680106551374E+03    0.26834E+03   -0.11682E+03 38805   0.433E+02    0.545E+01
DAV:   8    -0.710819055665E+03   -0.30713E+02   -0.36980E+02 41490   0.257E+02    0.573E+01
DAV:   9    -0.700993933679E+03    0.98251E+01   -0.14202E+02 38910   0.164E+02    0.342E+01
DAV:  10    -0.703462140592E+03   -0.24682E+01   -0.54458E+01 39240   0.959E+01    0.258E+01
DAV:  11    -0.706820411716E+03   -0.33583E+01   -0.12544E+01 38655   0.531E+01    0.200E+01
DAV:  12    -0.709869855402E+03   -0.30494E+01   -0.84189E+00 36030   0.465E+01    0.183E+01
DAV:  13    -0.712622953367E+03   -0.27531E+01   -0.76460E+00 39765   0.393E+01    0.126E+01
DAV:  14    -0.714464151859E+03   -0.18412E+01   -0.61021E+00 40440   0.334E+01    0.799E+00
DAV:  15    -0.714673088765E+03   -0.20894E+00   -0.16199E+00 37815   0.212E+01    0.610E+00
DAV:  16    -0.715184328023E+03   -0.51124E+00   -0.12996E+00 40800   0.206E+01    0.608E+00
DAV:  17    -0.715272389144E+03   -0.88061E-01   -0.10975E+00 40005   0.184E+01    0.262E+00
DAV:  18    -0.715364561626E+03   -0.92172E-01   -0.19903E-01 42090   0.583E+00    0.161E+00
DAV:  19    -0.715384127518E+03   -0.19566E-01   -0.62452E-02 39870   0.491E+00    0.162E+00
DAV:  20    -0.715393255845E+03   -0.91283E-02   -0.54488E-02 37620   0.401E+00    0.889E-01
DAV:  21    -0.715404728239E+03   -0.11472E-01   -0.29884E-02 41130   0.191E+00    0.103E+00
DAV:  22    -0.715398919114E+03    0.58091E-02   -0.98236E-03 37425   0.106E+00    0.890E-01
DAV:  23    -0.715395607489E+03    0.33116E-02   -0.33413E-02 39750   0.186E+00    0.858E-01
DAV:  24    -0.715402257204E+03   -0.66497E-02   -0.31253E-02 41115   0.156E+00    0.915E-01
DAV:  25    -0.715402814953E+03   -0.55775E-03   -0.16783E-03 41415   0.331E-01    0.915E-01
DAV:  26    -0.715401600282E+03    0.12147E-02   -0.26597E-03 34395   0.587E-01    0.778E-01
DAV:  27    -0.715400842472E+03    0.75781E-03   -0.67071E-02 40245   0.178E+00    0.889E-01
DAV:  28    -0.715403758300E+03   -0.29158E-02   -0.44688E-02 39645   0.255E+00    0.790E-01
DAV:  29    -0.715406074502E+03   -0.23162E-02   -0.73052E-03 41535   0.128E+00    0.607E-01
DAV:  30    -0.715406982953E+03   -0.90845E-03   -0.17276E-03 41805   0.410E-01    0.553E-01
DAV:  31    -0.715406034706E+03    0.94825E-03   -0.29440E-03 32970   0.470E-01    0.594E-01
DAV:  32    -0.715406097247E+03   -0.62541E-04   -0.14709E-03 27270   0.445E-01    0.482E-01
DAV:  33    -0.715408218828E+03   -0.21216E-02   -0.27972E-03 39495   0.909E-01    0.393E-01
DAV:  34    -0.715410575377E+03   -0.23565E-02   -0.31375E-03 41790   0.925E-01    0.395E-01
DAV:  35    -0.715411838681E+03   -0.12633E-02   -0.13684E-03 39975   0.521E-01    0.405E-01
DAV:  36    -0.715411309342E+03    0.52934E-03   -0.39568E-04 30540   0.286E-01    0.398E-01
DAV:  37    -0.715411329356E+03   -0.20014E-04   -0.29242E-05 15270   0.820E-02    0.396E-01
DAV:  38    -0.715412475172E+03   -0.11458E-02   -0.11685E-03 29730   0.519E-01    0.351E-01
DAV:  39    -0.715416164752E+03   -0.36896E-02   -0.12248E-02 40830   0.167E+00    0.312E-01
DAV:  40    -0.715418399610E+03   -0.22349E-02   -0.56291E-03 42120   0.105E+00    0.293E-01
DAV:  41    -0.715420384219E+03   -0.19846E-02   -0.38373E-03 41970   0.109E+00    0.306E-01
DAV:  42    -0.715422295166E+03   -0.19109E-02   -0.61175E-03 41985   0.154E+00    0.144E-01
DAV:  43    -0.715423315763E+03   -0.10206E-02   -0.20290E-03 41610   0.713E-01    0.970E-02
DAV:  44    -0.715424473211E+03   -0.11574E-02   -0.94250E-04 39105   0.764E-01    0.919E-02
DAV:  45    -0.715425467773E+03   -0.99456E-03   -0.96261E-04 39720   0.677E-01    0.807E-02
DAV:  46    -0.715425981720E+03   -0.51395E-03   -0.37020E-04 36750   0.386E-01    0.759E-02
DAV:  47    -0.715426864198E+03   -0.88248E-03   -0.45159E-04 29010   0.620E-01    0.687E-02
DAV:  48    -0.715427632946E+03   -0.76875E-03   -0.44283E-04 33210   0.544E-01    0.694E-02
DAV:  49    -0.715427877300E+03   -0.24435E-03   -0.30838E-04 31380   0.181E-01    0.692E-02
DAV:  50    -0.715427722596E+03    0.15470E-03   -0.34711E-05 16080   0.159E-01    0.709E-02
DAV:  51    -0.715429637955E+03   -0.19154E-02   -0.14292E-03 34125   0.140E+00    0.883E-02
DAV:  52    -0.715425867091E+03    0.37709E-02   -0.34773E-03 34290   0.236E+00    0.948E-02
DAV:  53    -0.715427537834E+03   -0.16707E-02   -0.52246E-04 27840   0.866E-01    0.801E-02
DAV:  54    -0.715427936237E+03   -0.39840E-03   -0.13129E-04 23955   0.282E-01    0.811E-02
DAV:  55    -0.715427585228E+03    0.35101E-03   -0.65134E-05 20595   0.288E-01    0.820E-02
DAV:  56    -0.715427592201E+03   -0.69731E-05   -0.58510E-05 16365   0.448E-02
   1 F= -.71542759E+03 E0= -.71538849E+03  d E =-.782122E-01  mag=    16.4942
```

This is critic2's table, with the atoms in order of atomic number. Volumes are in bohr³, each of 0.14818 Å³. The last column has the valence electrons in each basin, and the columns cp, ncp and mult, which label the sites, aren't used. Nor are Pop and Lap, the sums of the whole density and its Laplacian, which the cusps spoil.

```
* Integrated atomic properties
# Integrable properties 1 to 4
# Id   cp   ncp   Name  Z   mult     Volume            Pop             Lap          electrons
  1    1    1      O    8   --   7.12367850E+01  9.07235130E+00 -1.70740330E-01  7.08576942E+00
  2    2    2      O    8   --   6.51819334E+01  9.05497323E+00 -1.30062355E-01  7.05377211E+00
  3    3    3      O    8   --   6.62898200E+01  9.04429072E+00  1.23863174E-01  7.05941678E+00
  4    4    4      O    8   --   6.57134188E+01  9.05625848E+00 -3.07010368E+00  7.04856252E+00
  5    5    5      O    8   --   6.50549148E+01  9.10610395E+00  1.00164867E-01  6.99869881E+00
  6    6    3      O    8   --   6.60567257E+01  9.05719921E+00  9.68267777E-02  7.05704091E+00
  7    7    6      O    8   --   6.71950908E+01  9.06512031E+00  2.66864767E-01  7.08594715E+00
  8    8    7      O    8   --   7.01848504E+01  9.02371758E+00 -1.65340397E-02  7.02703253E+00
  9    9    8      O    8   --   7.11796655E+01  9.04498092E+00  5.10227138E+00  7.06816931E+00
  10   10   4      O    8   --   6.54512933E+01  9.03720719E+00 -6.19275743E+00  7.04343933E+00
  11   11   9      O    8   --   6.76292812E+01  9.08165624E+00  3.11375746E-01  7.10569765E+00
  12   12   10     O    8   --   6.68816182E+01  9.04732197E+00 -3.80618695E+00  7.05771603E+00
  13   13   11     O    8   --   6.41594708E+01  9.04801257E+00 -3.93641912E-01  6.98453809E+00
  14   14   12     O    8   --   6.67030393E+01  9.01377651E+00  2.28655203E-01  7.02882929E+00
  15   15   13     O    8   --   6.56311337E+01  9.06280481E+00 -3.36735538E+00  7.08573832E+00
  16   16   7      O    8   --   7.01874577E+01  9.02381795E+00  3.00395870E-01  7.02711047E+00
  17   17   14     O    8   --   6.49047232E+01  9.08634582E+00  6.32332468E-01  7.06755986E+00
  18   18   5      O    8   --   6.47316753E+01  8.99154622E+00 -7.76304427E-02  6.99208243E+00
  19   19   13     O    8   --   6.56622229E+01  9.06312500E+00  8.57042006E-02  7.08621191E+00
  20   20   7      O    8   --   7.04699344E+01  9.04045853E+00 -2.15437145E+00  7.02866760E+00
  21   21   8      O    8   --   7.10871281E+01  9.04468911E+00  8.63045785E+00  7.06741338E+00
  22   22   4      O    8   --   6.57577541E+01  9.05717333E+00 -1.00990931E-01  7.04946238E+00
  23   23   15     O    8   --   6.54890140E+01  9.05944914E+00 -1.03057153E-01  7.07850013E+00
  24   24   16     O    8   --   8.07296536E+01  9.03386555E+00 -6.69802060E-01  6.93652235E+00
  25   25   10     O    8   --   6.68895936E+01  9.04777970E+00  1.93849218E-01  7.05818299E+00
  26   26   15     O    8   --   6.54440653E+01  9.06132162E+00  1.83726284E-01  7.07769998E+00
  27   27   10     O    8   --   6.68136059E+01  9.04495432E+00  2.01082404E+00  7.05609679E+00
  28   28   15     O    8   --   6.54454744E+01  9.06133645E+00  2.66012872E-02  7.07770492E+00
  29   29   17     O    8   --   6.97302162E+01  8.97097541E+00 -1.67783796E-01  6.98600859E+00
  30   30   12     O    8   --   6.64065123E+01  9.00370483E+00  5.56320535E-01  7.02466618E+00
  31   31   11     O    8   --   6.45012388E+01  8.98329164E+00  2.84658359E+00  6.98713131E+00
  32   32   18     O    8   --   6.54686604E+01  9.12240673E+00 -3.30919053E-01  7.07917330E+00
  33   33   12     O    8   --   6.64075905E+01  9.00372797E+00  9.84980988E-02  7.02470829E+00
  34   34   11     O    8   --   6.45032943E+01  8.98372281E+00  5.66690119E-02  6.98756929E+00
  35   35   3      O    8   --   6.62887064E+01  9.04427545E+00  4.66110366E-02  7.05942700E+00
  36   36   13     O    8   --   6.56322300E+01  9.06280773E+00 -1.28634628E-01  7.08574576E+00
  37   37   8      O    8   --   7.11759864E+01  9.04487331E+00  1.24343398E+00  7.06811834E+00
  38   38   5      O    8   --   6.47289724E+01  8.99104203E+00 -2.51445474E-01  6.99157584E+00
  39   39   19     Co   27  --   4.62695978E+01  2.46259594E+01  2.81441292E-02  1.54682063E+01
  40   40   20     Co   27  --   4.80784588E+01  2.44946270E+01 -2.86388246E+00  1.55225835E+01
  41   41   21     Co   27  --   4.61785744E+01  2.50132484E+01  5.89773089E-02  1.54655212E+01
  42   42   22     Co   27  --   4.66966644E+01  2.46521431E+01  1.99098687E-01  1.54704579E+01
  43   43   23     Co   27  --   4.73796534E+01  3.19477813E+01 -2.52848074E+00  1.54468166E+01
  44   44   21     Co   27  --   4.63807429E+01  2.53885467E+01  5.45235042E-01  1.54681261E+01
  45   45   22     Co   27  --   4.65735402E+01  2.52455503E+01 -3.98879831E-02  1.54689763E+01
  46   46   24     Co   27  --   6.68111724E+01  2.46620764E+01 -6.57890649E-02  1.55789534E+01
  47   47   21     Co   27  --   4.63834356E+01  2.53885856E+01 -1.81138571E-02  1.54681455E+01
  48   48   22     Co   27  --   4.65759275E+01  2.52457819E+01  1.07087892E-01  1.54690471E+01
  49   49   25     Co   27  --   4.76273224E+01  2.47720610E+01  1.28392484E-01  1.54876925E+01
  50   50   26     Co   27  --   6.68082998E+01  2.66396929E+01  3.24132209E+00  1.55732963E+01
  51   51   25     Co   27  --   4.76094419E+01  2.52356678E+01  1.66344745E-01  1.54877661E+01
  52   52   19     Co   27  --   4.62651509E+01  2.46257764E+01 -2.04269198E-01  1.54679890E+01
  53   53   19     Co   27  --   4.63825401E+01  2.46518126E+01  2.88924303E-01  1.54701894E+01
  54   54   27     Co   27  --   4.98693400E+01  3.45999911E+01  3.99962532E+00  1.54665786E+01
  55   55   28     Co   27  --   4.75493445E+01  2.46605549E+01 -4.71985787E-01  1.54467286E+01
  56   56   29     Co   27  --   4.59535213E+01  2.49735288E+01 -7.38506227E-01  1.54722448E+01
  57   57   30     Co   27  --   6.58359920E+01  2.93777685E+01  2.84293561E+00  1.54970251E+01
  58   58   31     Co   27  --   4.71467686E+01  2.49037558E+01 -1.32555637E-01  1.54905727E+01
  59   59   32     Co   27  --   6.31728610E+01  2.51764268E+01 -5.53178205E-01  1.54827817E+01
  60   60   33     Co   27  --   4.84958982E+01  2.65402769E+01  5.64245304E-02  1.54399198E+01
  61   61   34     Co   27  --   5.31179219E+01  2.44839837E+01  2.30974278E-01  1.53076144E+01
  62   62   25     Co   27  --   4.76205844E+01  2.47716306E+01 -9.72000400E-02  1.54873432E+01
  63   63   35     Pb   82  --   1.13675711E+02  7.88838137E+01  8.89089540E+00  1.44001989E+01
  64   64   36     Pb   82  --   1.29021403E+02  7.58824222E+01 -1.50805450E+01  1.45075188E+01
------------------------------------------------------------------------------------------------
  Sum                            4.00648462E+03  1.12048593E+03 -5.15143483E-14  6.68000001E+02
```

critic2 took 8.6 s, reading the grids included, with 16 threads (AMD EPYC).

The basins hold 668.000 of the cell's 668 valence electrons, and fill 593.70 of its 593.70 Å³. An atom's charge is the valence count that the calculation gives it, less the electrons N in its basin. Its radius is that of a sphere of the basin's volume.

The moments are sums of VASP's spin density in soft-edged spheres round the atoms, as large as can be without overlapping (radii O 0.83 Å, Co 0.83 Å). They miss the spin between the spheres, so they can lie below VASP's projected moments.

| Site | Atoms | Fractional position | Valence | N | Charge (e) | Volume (Å³) | Radius (Å) | Moment in a sphere (μB) |
| --- | --- | --- | --- | --- | --- | --- | --- | --- |
| Co1 | 3 | 0.633 0.234 0.101 | 17 | 15.469 | +1.531 | 6.86 | 1.18 | +0.03, +0.03, +0.03 |
| Co2 | 1 | 0.465 0.070 0.606 | 17 | 15.523 | +1.477 | 7.12 | 1.19 | +0.01 |
| Co3 | 3 | 0.223 0.554 0.826 | 17 | 15.467 | +1.533 | 6.86 | 1.18 | +0.03, +0.03, +0.03 |
| Co4 | 3 | 0.393 0.214 0.316 | 17 | 15.469 | +1.531 | 6.91 | 1.18 | -0.05, -0.05, -0.05 |
| Co5 | 1 | 0.698 0.604 0.907 | 17 | 15.447 | +1.553 | 7.02 | 1.19 | +0.08 |
| Co6 | 1 | 0.922 0.157 0.235 | 17 | 15.579 | +1.421 | 9.90 | 1.33 | +2.43 |
| Co7 | 3 | 0.462 0.578 0.618 | 17 | 15.488 | +1.512 | 7.06 | 1.19 | +0.01, +0.01, +0.01 |
| Co8 | 1 | 0.606 0.788 0.182 | 17 | 15.573 | +1.427 | 9.90 | 1.33 | +2.47 |
| Co9 | 1 | 0.427 0.146 0.719 | 17 | 15.467 | +1.533 | 7.39 | 1.21 | +0.05 |
| Co10 | 1 | 0.660 0.680 0.020 | 17 | 15.447 | +1.553 | 7.05 | 1.19 | +0.09 |
| Co11 | 1 | 0.829 0.342 0.513 | 17 | 15.472 | +1.528 | 6.81 | 1.18 | +0.07 |
| Co12 | 1 | 0.751 0.498 0.747 | 17 | 15.497 | +1.503 | 9.76 | 1.33 | +2.54 |
| Co13 | 1 | 0.264 0.472 0.208 | 17 | 15.491 | +1.509 | 6.99 | 1.19 | +0.05 |
| Co14 | 1 | 0.175 0.651 0.476 | 17 | 15.483 | +1.517 | 9.36 | 1.31 | +2.62 |
| Co15 | 1 | 0.866 0.267 0.401 | 17 | 15.440 | +1.560 | 7.19 | 1.20 | +0.07 |
| Co16 | 1 | 0.346 0.308 0.962 | 17 | 15.308 | +1.692 | 7.87 | 1.23 | +2.89 |
| Pb1 | 1 | 0.012 0.975 0.963 | 16 | 14.400 | +1.600 | 16.85 | 1.59 | 0.00 |
| Pb2 | 1 | 0.518 0.964 0.446 | 16 | 14.508 | +1.492 | 19.12 | 1.66 | -0.01 |
| O1 | 1 | 0.143 0.714 0.571 | 6 | 7.086 | -1.086 | 10.56 | 1.36 | +0.06 |
| O2 | 1 | 0.315 0.370 0.055 | 6 | 7.054 | -1.054 | 9.66 | 1.32 | +0.07 |
| O3 | 3 | 0.118 0.226 0.569 | 6 | 7.059 | -1.059 | 9.81 | 1.33 | 0.00, 0.00, 0.00 |
| O4 | 3 | 0.966 0.499 0.963 | 6 | 7.047 | -1.047 | 9.73 | 1.32 | +0.17, +0.15, +0.18 |
| O5 | 3 | 0.823 0.354 0.057 | 6 | 6.994 | -0.994 | 9.61 | 1.32 | 0.00, 0.00, 0.00 |
| O6 | 1 | 0.951 0.098 0.147 | 6 | 7.086 | -1.086 | 9.96 | 1.33 | +0.05 |
| O7 | 3 | 0.294 0.953 0.659 | 6 | 7.028 | -1.028 | 10.41 | 1.35 | 0.00, -0.01, -0.01 |
| O8 | 3 | 0.555 0.452 0.460 | 6 | 7.068 | -1.068 | 10.54 | 1.36 | +0.11, +0.11, +0.11 |
| O9 | 1 | 0.577 0.846 0.270 | 6 | 7.106 | -1.106 | 10.02 | 1.34 | +0.05 |
| O10 | 3 | 0.557 0.331 0.774 | 6 | 7.057 | -1.057 | 9.91 | 1.33 | +0.05, +0.05, +0.05 |
| O11 | 3 | 0.885 0.230 0.869 | 6 | 6.986 | -0.986 | 9.54 | 1.32 | 0.00, +0.01, +0.01 |
| O12 | 3 | 0.707 0.587 0.361 | 6 | 7.026 | -1.026 | 9.86 | 1.33 | -0.05, -0.05, -0.05 |
| O13 | 3 | 0.432 0.584 0.152 | 6 | 7.086 | -1.086 | 9.73 | 1.32 | +0.05, +0.05, +0.05 |
| O14 | 1 | 0.779 0.441 0.662 | 6 | 7.068 | -1.068 | 9.62 | 1.32 | +0.07 |
| O15 | 3 | 0.096 0.807 0.264 | 6 | 7.078 | -1.078 | 9.70 | 1.32 | +0.03, +0.03, +0.03 |
| O16 | 1 | 0.073 0.854 0.781 | 6 | 6.936 | -0.936 | 11.96 | 1.42 | +0.01 |
| O17 | 1 | 0.213 0.573 0.360 | 6 | 6.986 | -0.986 | 10.33 | 1.35 | +0.03 |
| O18 | 1 | 0.376 0.248 0.872 | 6 | 7.079 | -1.079 | 9.70 | 1.32 | +0.09 |

For an error bar the charges were found again in r²SCAN+U with lighter settings: 500 eV, a 2×2×1 mesh, a grid of 80×80×320 points and no rVV10.

```
* Integrated atomic properties
# Integrable properties 1 to 4
# Id   cp   ncp   Name  Z   mult     Volume            Pop             Lap          electrons
  1    1    1      O    8   --   7.11864319E+01  9.05718767E+00 -8.18007078E-01  7.08509535E+00
  2    2    2      O    8   --   6.49540556E+01  9.00451624E+00  1.08830788E-01  7.04182068E+00
  3    3    3      O    8   --   6.62620073E+01  9.04928776E+00 -1.69733758E+00  7.05590098E+00
  4    4    4      O    8   --   6.54985063E+01  9.05892283E+00 -3.39421214E+02  7.03885197E+00
  5    5    5      O    8   --   6.49911496E+01  8.99802371E+00 -4.00364354E-01  6.99028389E+00
  6    6    3      O    8   --   6.60183943E+01  9.04503838E+00 -4.43575879E-01  7.05353512E+00
  7    7    6      O    8   --   6.71240421E+01  9.16481905E+00 -9.49721537E-01  7.08139440E+00
  8    8    7      O    8   --   7.01817508E+01  9.01904562E+00 -1.32446422E+00  7.02375239E+00
  9    9    8      O    8   --   7.10559003E+01  9.04907278E+00 -5.22114197E-01  7.06040126E+00
  10   10   4      O    8   --   6.54815095E+01  9.05651870E+00 -3.16989784E+02  7.03840425E+00
  11   11   9      O    8   --   6.75835819E+01  9.10128939E+00  8.21945965E-02  7.10427150E+00
  12   12   10     O    8   --   6.67968231E+01  9.02392176E+00  3.32448888E+00  7.05295887E+00
  13   13   11     O    8   --   6.41125707E+01  8.99591793E+00 -3.70211746E-01  6.97895563E+00
  14   14   12     O    8   --   6.66963169E+01  8.98244369E+00  1.88537961E-01  7.02722691E+00
  15   15   13     O    8   --   6.55915094E+01  9.05399869E+00 -2.36395735E-01  7.08178786E+00
  16   16   7      O    8   --   7.01746867E+01  9.01893344E+00 -4.55423683E+00  7.02364136E+00
  17   17   14     O    8   --   6.48142408E+01  9.03562234E+00 -1.50780419E+00  7.06357699E+00
  18   18   5      O    8   --   6.46623413E+01  8.97885363E+00  4.80439284E-01  6.98558509E+00
  19   19   13     O    8   --   6.56164253E+01  9.05538493E+00  9.67507155E-02  7.08237407E+00
  20   20   7      O    8   --   7.04691816E+01  9.02142444E+00 -5.84881058E-01  7.02563220E+00
  21   21   8      O    8   --   7.09577189E+01  9.04751768E+00 -1.36590163E-01  7.05971040E+00
  22   22   4      O    8   --   6.55129561E+01  9.05921787E+00 -4.15402160E+01  7.03914659E+00
  23   23   15     O    8   --   6.54450772E+01  9.02869605E+00  8.59554547E-02  7.07508540E+00
  24   24   16     O    8   --   8.05173899E+01  8.96128486E+00  4.11442109E+00  6.91824258E+00
  25   25   10     O    8   --   6.68019421E+01  9.02392126E+00 -5.01185579E-01  7.05295844E+00
  26   26   15     O    8   --   6.54080166E+01  9.03135790E+00  5.45371666E-01  7.07431886E+00
  27   27   10     O    8   --   6.67297368E+01  9.02103497E+00 -1.15689981E-01  7.05154561E+00
  28   28   15     O    8   --   6.54021244E+01  9.03128119E+00  6.35692789E-02  7.07424244E+00
  29   29   17     O    8   --   6.96848122E+01  9.03353004E+00 -4.57283833E-01  6.98455049E+00
  30   30   12     O    8   --   6.64034374E+01  8.98150570E+00 -2.43887385E-01  7.02321011E+00
  31   31   11     O    8   --   6.44670192E+01  8.99994364E+00 -1.77230331E+00  6.98424246E+00
  32   32   18     O    8   --   6.51902375E+01  9.19747246E+00 -7.46009722E-01  7.05739987E+00
  33   33   12     O    8   --   6.63926942E+01  8.98137588E+00 -8.30836929E-01  7.02308034E+00
  34   34   11     O    8   --   6.44612262E+01  8.99989230E+00  4.10695362E-01  6.98419093E+00
  35   35   3      O    8   --   6.62762598E+01  9.04940161E+00 -6.52977863E-01  7.05601389E+00
  36   36   13     O    8   --   6.55846897E+01  9.05390789E+00 -5.77005245E-01  7.08169731E+00
  37   37   8      O    8   --   7.10678847E+01  9.04931936E+00 -3.49800104E+00  7.06064779E+00
  38   38   5      O    8   --   6.46733647E+01  8.97897981E+00 -1.82526458E+00  6.98571113E+00
  39   39   19     Co   27  --   4.63856587E+01  2.44829290E+01 -1.53526711E-02  1.54764919E+01
  40   40   20     Co   27  --   4.80989632E+01  2.55447240E+01  1.49371856E+00  1.55281686E+01
  41   41   21     Co   27  --   4.63150724E+01  2.59844275E+01  5.41676340E-01  1.54741140E+01
  42   42   22     Co   27  --   4.68159915E+01  2.47880757E+01 -6.89104932E-02  1.54790454E+01
  43   43   23     Co   27  --   4.74724272E+01  2.65950664E+01  1.00584707E+00  1.54582564E+01
  44   44   21     Co   27  --   4.65307059E+01  2.60097522E+01  5.70929565E-01  1.54767712E+01
  45   45   22     Co   27  --   4.66934272E+01  2.52741090E+01  3.04819810E-01  1.54775387E+01
  46   46   24     Co   27  --   6.67697326E+01  2.44918889E+01 -1.16127663E+00  1.55784040E+01
  47   47   21     Co   27  --   4.65177706E+01  2.60096207E+01  3.25127199E-01  1.54766396E+01
  48   48   22     Co   27  --   4.66882104E+01  2.52740539E+01  1.29380431E+00  1.54774837E+01
  49   49   25     Co   27  --   4.77178380E+01  2.54024914E+01 -3.21320955E-01  1.54939617E+01
  50   50   26     Co   27  --   6.67769785E+01  2.45208898E+01 -3.82931272E-01  1.55729269E+01
  51   51   25     Co   27  --   4.77111408E+01  2.47350011E+01  9.83653919E-01  1.54942037E+01
  52   52   19     Co   27  --   4.63932650E+01  2.44830246E+01 -3.74975729E-01  1.54765873E+01
  53   53   19     Co   27  --   4.64987770E+01  2.44842666E+01  3.14364557E+00  1.54779750E+01
  54   54   27     Co   27  --   5.00010232E+01  2.68077377E+01 -3.72814989E-01  1.54748565E+01
  55   55   28     Co   27  --   4.76631379E+01  2.43771144E+01  4.32818192E-01  1.54598353E+01
  56   56   29     Co   27  --   4.60275134E+01  2.43508677E+01  2.73921439E-02  1.54804625E+01
  57   57   30     Co   27  --   6.58865682E+01  3.15866834E+01 -1.05906013E+00  1.55084066E+01
  58   58   31     Co   27  --   4.72284772E+01  2.49339682E+01 -9.88785350E-02  1.54962242E+01
  59   59   32     Co   27  --   6.33429946E+01  2.52609004E+01  3.93306086E+00  1.54952004E+01
  60   60   33     Co   27  --   4.85290718E+01  2.42046420E+01 -1.29428592E-01  1.54457936E+01
  61   61   34     Co   27  --   5.38393179E+01  2.45283216E+01  3.63560928E+01  1.53668278E+01
  62   62   25     Co   27  --   4.77350520E+01  2.54026706E+01  8.82528516E-01  1.54941391E+01
  63   63   35     Pb   82  --   1.13606229E+02  1.75040034E+02  6.65189518E+02  1.43841867E+01
  64   64   36     Pb   82  --   1.28991263E+02  7.58622940E+01  7.16426526E-01  1.44940531E+01
------------------------------------------------------------------------------------------------
  Sum                            4.00648462E+03  1.20373542E+03  4.58832972E-12  6.67999999E+02
```

critic2 took 7.9 s, reading the grids included, with 16 threads (Intel(R) Xeon(R) Processor).

The error bar is the size of the change in each element's mean. It covers the settings, but neither the functional nor the choice of how to divide space.

| Element | First run (e) | Lighter settings (e) | ± |
| --- | --- | --- | --- |
| Co | +1.525 | +1.515 | 0.010 |
| Pb | +1.546 | +1.561 | 0.015 |
| O | -1.044 | -1.039 | 0.005 |

Hirshfeld's rule divides space otherwise. It shares the density at each point among the atoms in proportion to their free, neutral densities, and usually gives smaller charges. Here it was applied to the smooth valence density of the first run.

```
* Integrated atomic properties
# Integrable properties 1 to 4
# Id   cp   ncp   Name  Z   mult     Volume            Pop             Lap          electrons
  1    1    1      O    8   --   4.66586483E+01  8.19885449E+00 -2.15136091E+00  6.22034024E+00
  2    2    2      O    8   --   4.43442699E+01  8.20148122E+00 -2.09436775E+00  6.20890004E+00
  3    3    3      O    8   --   4.47058499E+01  8.18085010E+00 -2.05960265E+00  6.20534997E+00
  4    4    4      O    8   --   4.49970707E+01  8.23635239E+00 -1.98701253E+00  6.23663304E+00
  5    5    5      O    8   --   4.49165587E+01  8.30943017E+00 -1.95506816E+00  6.20987675E+00
  6    6    3      O    8   --   4.47058567E+01  8.19609596E+00 -2.05905510E+00  6.20530216E+00
  7    7    6      O    8   --   4.43710316E+01  8.18427032E+00 -2.12180036E+00  6.21406180E+00
  8    8    7      O    8   --   4.71914683E+01  8.18172774E+00 -2.04219871E+00  6.19380282E+00
  9    9    8      O    8   --   4.73636327E+01  8.21248854E+00 -2.00533853E+00  6.24337136E+00
  10   10   4      O    8   --   4.49970707E+01  8.22503279E+00 -1.95958433E+00  6.23927175E+00
  11   11   9      O    8   --   4.44667727E+01  8.19175190E+00 -2.13949086E+00  6.22461250E+00
  12   12   10     O    8   --   4.45649453E+01  8.18188113E+00 -2.05355047E+00  6.20177553E+00
  13   13   11     O    8   --   4.46633421E+01  8.25855210E+00 -1.94292826E+00  6.20300346E+00
  14   14   12     O    8   --   4.54732555E+01  8.19273028E+00 -2.04488225E+00  6.21434966E+00
  15   15   13     O    8   --   4.36841088E+01  8.18104757E+00 -2.10344942E+00  6.21337169E+00
  16   16   7      O    8   --   4.71915014E+01  8.18175760E+00 -2.03971951E+00  6.19381460E+00
  17   17   14     O    8   --   4.31194236E+01  8.21134555E+00 -2.03267885E+00  6.20305926E+00
  18   18   5      O    8   --   4.49165586E+01  8.19996479E+00 -1.95155452E+00  6.20835772E+00
  19   19   13     O    8   --   4.36842131E+01  8.18081197E+00 -2.10283023E+00  6.21328747E+00
  20   20   7      O    8   --   4.71915014E+01  8.19667340E+00 -2.03954494E+00  6.19361917E+00
  21   21   8      O    8   --   4.73636156E+01  8.21302864E+00 -2.00575474E+00  6.24344334E+00
  22   22   4      O    8   --   4.49970086E+01  8.23588186E+00 -1.99302419E+00  6.23614001E+00
  23   23   15     O    8   --   4.36085528E+01  8.18003534E+00 -2.08859518E+00  6.20857587E+00
  24   24   16     O    8   --   5.51050976E+01  8.31319811E+00 -1.75162933E+00  6.22360726E+00
  25   25   10     O    8   --   4.45650583E+01  8.18201766E+00 -2.05461743E+00  6.20193571E+00
  26   26   15     O    8   --   4.36085005E+01  8.18271509E+00 -2.08837256E+00  6.20858033E+00
  27   27   10     O    8   --   4.45650583E+01  8.18098137E+00 -2.05288036E+00  6.20158804E+00
  28   28   15     O    8   --   4.36085545E+01  8.18271937E+00 -2.08878583E+00  6.20857599E+00
  29   29   17     O    8   --   4.79856636E+01  8.18968869E+00 -1.92025590E+00  6.21291696E+00
  30   30   12     O    8   --   4.54732253E+01  8.18674829E+00 -2.04634982E+00  6.21427199E+00
  31   31   11     O    8   --   4.46633557E+01  8.18932711E+00 -1.94454493E+00  6.20109913E+00
  32   32   18     O    8   --   4.42867365E+01  8.25805341E+00 -2.11610658E+00  6.22332135E+00
  33   33   12     O    8   --   4.54732419E+01  8.18675268E+00 -2.04614467E+00  6.21429597E+00
  34   34   11     O    8   --   4.46633421E+01  8.18963680E+00 -1.94203415E+00  6.20141517E+00
  35   35   3      O    8   --   4.47059804E+01  8.18085647E+00 -2.06130008E+00  6.20537918E+00
  36   36   13     O    8   --   4.36842177E+01  8.18105674E+00 -2.10357996E+00  6.21338635E+00
  37   37   8      O    8   --   4.73635689E+01  8.21246635E+00 -2.00648464E+00  6.24339683E+00
  38   38   5      O    8   --   4.49165589E+01  8.19961326E+00 -1.95434192E+00  6.20800291E+00
  39   39   19     Co   27  --   7.60673995E+01  2.59215785E+01  3.00362975E+00  1.67479248E+01
  40   40   20     Co   27  --   7.76009609E+01  2.57408208E+01  2.86876967E+00  1.67541092E+01
  41   41   21     Co   27  --   7.77009908E+01  2.63145604E+01  3.01747175E+00  1.67506625E+01
  42   42   22     Co   27  --   7.70572950E+01  2.59460021E+01  3.01037435E+00  1.67484228E+01
  43   43   23     Co   27  --   7.83796749E+01  3.32617138E+01  3.03552385E+00  1.67426540E+01
  44   44   21     Co   27  --   7.77010507E+01  2.66870656E+01  3.01972806E+00  1.67504743E+01
  45   45   22     Co   27  --   7.70572814E+01  2.65409397E+01  3.00584135E+00  1.67484755E+01
  46   46   24     Co   27  --   9.97094022E+01  2.57071430E+01  2.63990554E+00  1.66143197E+01
  47   47   21     Co   27  --   7.77009907E+01  2.66870964E+01  3.01222986E+00  1.67504906E+01
  48   48   22     Co   27  --   7.70572854E+01  2.65411154E+01  3.00590078E+00  1.67484922E+01
  49   49   25     Co   27  --   7.87025718E+01  2.60383328E+01  2.96036575E+00  1.67395682E+01
  50   50   26     Co   27  --   9.95968205E+01  2.76879710E+01  2.64059952E+00  1.66119754E+01
  51   51   25     Co   27  --   7.87025719E+01  2.65018236E+01  2.95748756E+00  1.67395206E+01
  52   52   19     Co   27  --   7.60672889E+01  2.59214735E+01  3.00270590E+00  1.67477857E+01
  53   53   19     Co   27  --   7.60673995E+01  2.59458643E+01  3.00343989E+00  1.67483484E+01
  54   54   27     Co   27  --   8.53665296E+01  3.58529335E+01  3.02121067E+00  1.67065437E+01
  55   55   28     Co   27  --   7.87655370E+01  2.59755431E+01  3.08564831E+00  1.67437986E+01
  56   56   29     Co   27  --   7.87924531E+01  2.62799304E+01  2.95479353E+00  1.67615054E+01
  57   57   30     Co   27  --   1.04247091E+02  3.04571124E+01  2.74158547E+00  1.65659205E+01
  58   58   31     Co   27  --   7.68323606E+01  2.61796569E+01  2.95118323E+00  1.67520773E+01
  59   59   32     Co   27  --   1.03304333E+02  2.63251590E+01  2.78387823E+00  1.66176752E+01
  60   60   33     Co   27  --   8.20704340E+01  2.78500489E+01  3.10635774E+00  1.67327102E+01
  61   61   34     Co   27  --   8.94106083E+01  2.57568404E+01  3.01747546E+00  1.65634984E+01
  62   62   25     Co   27  --   7.87026606E+01  2.60380531E+01  2.95701128E+00  1.67393628E+01
  63   63   35     Pb   82  --   1.42252335E+02  7.98403846E+01  3.35154620E+00  1.53761062E+01
  64   64   36     Pb   82  --   1.57726876E+02  7.67388889E+01  2.99615692E+00  1.53814855E+01
------------------------------------------------------------------------------------------------
  Sum                            4.00648462E+03  1.12048593E+03 -1.40416567E-10  6.68000001E+02
```

critic2 took 17.0 s, reading the grids included, with 16 threads (AMD EPYC).

| Element | Valence | Mean N | Hirshfeld charge (e) | Bader charge (e) |
| --- | --- | --- | --- | --- |
| Co | 17 | 16.714 | +0.286 | +1.525 |
| Pb | 16 | 15.379 | +0.621 | +1.546 |
| O | 6 | 6.214 | -0.214 | -1.044 |

The nominal charges are oxidation states that were assumed with the composition, and not calculated, so they need not be this structure's. Against them the mean Bader charges are Co +1.52 for +3 (51%), Pb +1.55 for +2 (77%) and O -1.04 for -2 (52%).

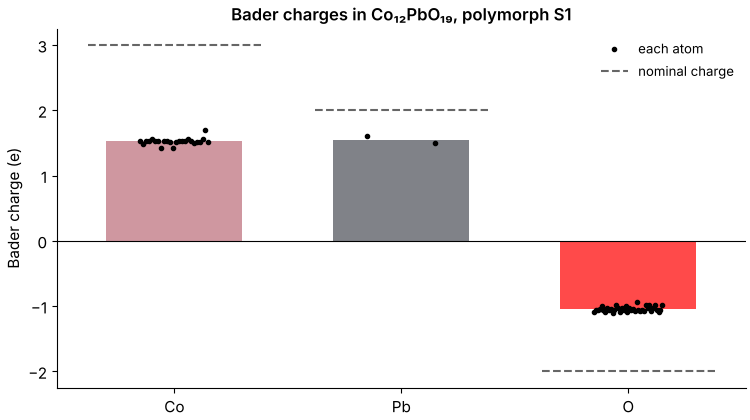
The Bader charge of each atom (dots) and each element's mean (bars), with the assumed nominal charges (dashed).

Neighbours are pairs with no third atom in the sphere that they span, and within 1.2 times either atom's nearest distance, with each distance scaled by the two covalent radii. A contact with under a fifth of the density of the densest one between the same elements is left out, as is one whose line dips twice. Along each pair's straight line the density of all electrons was interpolated, and its least value found. That lies close to the bond critical point of an unbent bond. It is low where closed shells touch, and higher where electrons are shared. Its place divides the distance into two radii.

| Pair | Distance (Å) | In the cell | Least density (e/Å³) | First radius (Å) | Second radius (Å) |
| --- | --- | --- | --- | --- | --- |
| Co3–O11 | 1.836 | 6 | 0.816 | 0.88 | 0.95 |
| Co11–O8 | 1.836 | 3 | 0.827 | 0.88 | 0.95 |
| Co1–O5 | 1.841 | 6 | 0.810 | 0.88 | 0.96 |
| Co16–O4 | 1.842 | 3 | 0.837 | 0.91 | 0.93 |
| Co14–O8 | 1.855 | 3 | 0.774 | 0.91 | 0.95 |
| Co5–O4 | 1.863 | 3 | 0.764 | 0.89 | 0.97 |
| Co12–O14 | 1.866 | 1 | 0.764 | 0.91 | 0.95 |
| Co4–O17 | 1.868 | 3 | 0.780 | 0.90 | 0.97 |
| Co10–O4 | 1.868 | 3 | 0.754 | 0.90 | 0.97 |
| Co4–O12 | 1.874 | 6 | 0.740 | 0.90 | 0.97 |
| Co7–O14 | 1.875 | 3 | 0.736 | 0.90 | 0.98 |
| Co3–O16 | 1.877 | 3 | 0.776 | 0.90 | 0.98 |
| Co5–O11 | 1.882 | 3 | 0.719 | 0.90 | 0.98 |
| Co10–O5 | 1.882 | 3 | 0.719 | 0.90 | 0.98 |
| Co9–O10 | 1.883 | 3 | 0.730 | 0.90 | 0.98 |
| Co7–O3 | 1.884 | 6 | 0.730 | 0.89 | 1.00 |
| Co12–O10 | 1.887 | 3 | 0.727 | 0.92 | 0.96 |
| Co2–O7 | 1.893 | 3 | 0.736 | 0.90 | 0.99 |
| Co6–O15 | 1.893 | 3 | 0.710 | 0.93 | 0.97 |
| Co13–O13 | 1.893 | 3 | 0.703 | 0.89 | 1.00 |
| Co13–O15 | 1.893 | 3 | 0.700 | 0.89 | 1.00 |
| Co15–O12 | 1.896 | 3 | 0.693 | 0.91 | 0.99 |
| Co8–O13 | 1.902 | 3 | 0.696 | 0.93 | 0.97 |
| Co1–O2 | 1.903 | 3 | 0.690 | 0.89 | 1.01 |
| Co4–O15 | 1.904 | 6 | 0.682 | 0.89 | 1.01 |
| Co1–O13 | 1.909 | 6 | 0.674 | 0.90 | 1.01 |
| Co15–O8 | 1.909 | 3 | 0.677 | 0.92 | 0.99 |
| Co8–O9 | 1.912 | 1 | 0.679 | 0.94 | 0.98 |
| Co7–O7 | 1.913 | 6 | 0.663 | 0.90 | 1.01 |
| Co1–O6 | 1.914 | 3 | 0.664 | 0.90 | 1.01 |
| Co2–O3 | 1.914 | 3 | 0.642 | 0.92 | 1.00 |
| Co3–O10 | 1.915 | 6 | 0.664 | 0.90 | 1.01 |
| Co7–O1 | 1.918 | 3 | 0.664 | 0.90 | 1.02 |
| Co3–O18 | 1.919 | 3 | 0.660 | 0.90 | 1.02 |
| Co4–O9 | 1.922 | 3 | 0.649 | 0.90 | 1.02 |
| Co6–O6 | 1.923 | 1 | 0.660 | 0.94 | 0.98 |
| Co11–O3 | 1.927 | 3 | 0.611 | 0.91 | 1.02 |
| Co16–O18 | 1.974 | 1 | 0.613 | 0.97 | 1.01 |
| Co9–O7 | 1.976 | 3 | 0.549 | 0.93 | 1.05 |
| Co16–O2 | 2.017 | 1 | 0.548 | 0.99 | 1.03 |
| Co14–O1 | 2.070 | 1 | 0.466 | 0.99 | 1.08 |
| Co11–Co15 | 2.453 | 1 | 0.305 | 1.23 | 1.23 |
| Co2–Co9 | 2.471 | 1 | 0.288 | 1.24 | 1.24 |
| Co10–Co5 | 2.484 | 1 | 0.294 | 1.24 | 1.24 |
| Pb2–O12 | 2.429 | 3 | 0.357 | 1.29 | 1.14 |
| Pb1–O11 | 2.555 | 3 | 0.282 | 1.35 | 1.20 |
| Pb1–O5 | 2.568 | 3 | 0.274 | 1.36 | 1.21 |
| Pb1–O4 | 2.809 | 6 | 0.162 | 1.49 | 1.32 |
| Pb2–O8 | 2.823 | 6 | 0.160 | 1.50 | 1.33 |
| Co16–Pb1 | 3.234 | 3 | 0.103 | 1.54 | 1.69 |
| Co14–Pb2 | 3.300 | 3 | 0.095 | 1.58 | 1.72 |
| Co2–Pb2 | 3.480 | 1 | 0.066 | 1.64 | 1.84 |

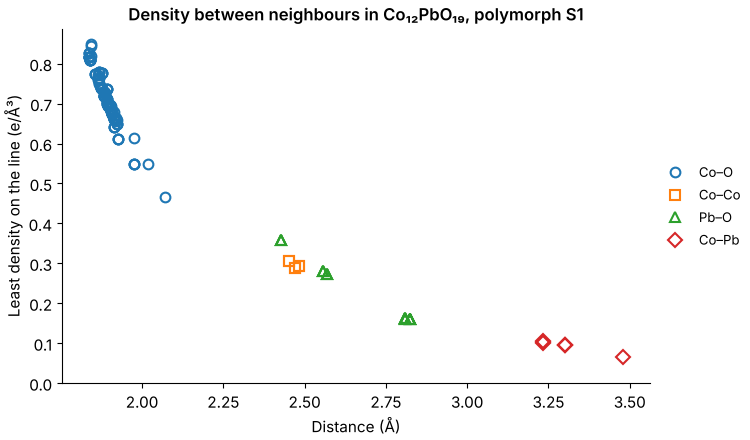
The least electron density on the straight line between each pair of neighbours, against their distance.

This is the density in e/Å³ along the densest contact of each pair of elements, against the share of the way from the first atom to the second.

| Share | Co–O, 1.84 Å | Co–Co, 2.45 Å | Pb–O, 2.43 Å | Co–Pb, 3.23 Å |
| --- | --- | --- | --- | --- |
| 0.15 | 32 | 23.6 | 34.7 | 8.61 |
| 0.20 | 20.1 | 9.89 | 15.2 | 2.4 |
| 0.25 | 10.4 | 3.88 | 7.09 | 0.766 |
| 0.30 | 5.03 | 1.63 | 3.22 | 0.323 |
| 0.35 | 2.49 | 0.795 | 1.54 | 0.184 |
| 0.40 | 1.38 | 0.467 | 0.807 | 0.13 |
| 0.45 | 0.947 | 0.34 | 0.492 | 0.107 |
| 0.50 | 0.849 | 0.305 | 0.372 | 0.107 |
| 0.55 | 0.954 | 0.334 | 0.368 | 0.134 |
| 0.60 | 1.25 | 0.456 | 0.463 | 0.208 |
| 0.65 | 1.74 | 0.781 | 0.685 | 0.385 |
| 0.70 | 2.51 | 1.62 | 1.13 | 0.816 |
| 0.75 | 3.63 | 3.85 | 1.93 | 1.99 |
| 0.80 | 5.1 | 9.83 | 3.32 | 5.48 |
| 0.85 | 6.97 | 23.5 | 5.42 | 15.2 |

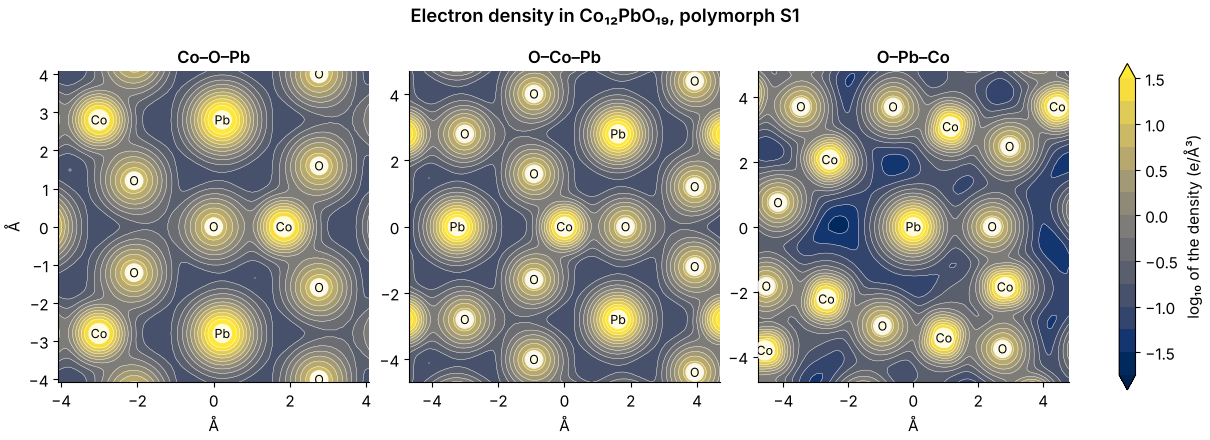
The density of all electrons in planes through Co–O–Pb, O–Co–Pb and O–Pb–Co, with contours a quarter of a decade apart. Atoms within 0.35 Å of a plane are labelled.

The electron localisation function, ELF, is near 1 where electrons pair, 0.5 in a uniform gas, and near 0 between closed shells. It was found from the smooth valence orbitals, as the mean of the two spins', on a grid of 36×36×140 points, so it is only qualitative near a nucleus, and means nothing inside the cores. These are its values along the same lines.

| Share | Co–O | Co–Co | Pb–O | Co–Pb |
| --- | --- | --- | --- | --- |
| 0.25 | 0.59 | 0.54 | 0.14 | 0.18 |
| 0.30 | 0.47 | 0.40 | 0.21 | 0.11 |
| 0.35 | 0.32 | 0.24 | 0.32 | 0.10 |
| 0.40 | 0.20 | 0.13 | 0.35 | 0.09 |
| 0.45 | 0.16 | 0.09 | 0.25 | 0.08 |
| 0.50 | 0.25 | 0.08 | 0.17 | 0.09 |
| 0.55 | 0.45 | 0.09 | 0.22 | 0.12 |
| 0.60 | 0.67 | 0.13 | 0.45 | 0.22 |
| 0.65 | 0.80 | 0.24 | 0.70 | 0.36 |
| 0.70 | 0.83 | 0.41 | 0.83 | 0.42 |
| 0.75 | 0.80 | 0.54 | 0.86 | 0.31 |

| Pair | Mean ELF where the density is least |
| --- | --- |
| Co–O | 0.15 |
| Co–Co | 0.08 |
| Pb–O | 0.13 |
| Co–Pb | 0.07 |

Its maxima above 0.6 that lie over 0.45 Å from every nucleus mark bonding pairs, lone pairs, or the closed outer shell of an anion or a cation. One this close to a heavy atom can lie inside its core. In a void with almost no density the function is unreliable. Those over 0.5 Å beyond the nearest atom's covalent radius aren't listed. This is the highest beside each site.

| Nearest site | ELF | Fractional position | Distance (Å) | Next nearest | Its distance (Å) |
| --- | --- | --- | --- | --- | --- |
| O16 | 0.89 | 0.083 0.833 0.750 | 0.68 | Co3 | 2.30 |
| O17 | 0.89 | 0.194 0.583 0.386 | 0.57 | Co14 | 1.98 |
| O7 | 0.87 | 0.167 0.472 0.657 | 0.62 | Co7 | 1.37 |
| O2 | 0.87 | 0.333 0.361 0.029 | 0.58 | Co16 | 1.45 |
| O1 | 0.87 | 0.167 0.694 0.543 | 0.62 | Co14 | 1.46 |
| O15 | 0.87 | 0.139 0.389 0.243 | 0.60 | Co13 | 1.31 |
| O10 | 0.86 | 0.000 0.389 0.764 | 0.60 | Co12 | 1.29 |
| O5 | 0.86 | 0.861 0.278 0.036 | 0.56 | Pb1 | 2.01 |
| O12 | 0.86 | 0.667 0.056 0.386 | 0.62 | Pb2 | 1.83 |
| O13 | 0.86 | 0.472 0.028 0.157 | 0.56 | Co8 | 1.36 |
| O3 | 0.86 | 0.694 0.222 0.543 | 0.61 | Co11 | 1.44 |
| O18 | 0.86 | 0.306 0.361 0.864 | 0.60 | Co3 | 1.35 |
| O11 | 0.86 | 0.833 0.694 0.879 | 0.60 | Co5 | 1.29 |
| O6 | 0.86 | 0.000 0.972 0.136 | 0.63 | Co1 | 1.30 |
| O14 | 0.86 | 0.667 0.500 0.650 | 0.62 | Co7 | 1.26 |
| O9 | 0.86 | 0.500 0.972 0.279 | 0.62 | Co4 | 1.34 |
| O4 | 0.86 | 0.000 0.583 0.964 | 0.59 | Co16 | 1.77 |
| O8 | 0.86 | 0.972 0.056 0.436 | 0.59 | Co15 | 1.37 |

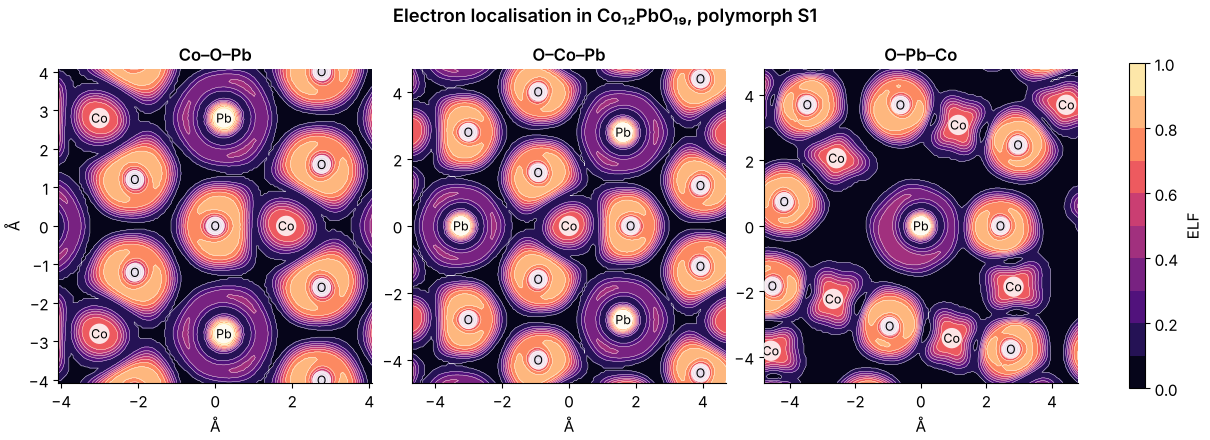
The electron localisation function of the valence electrons in planes through Co–O–Pb, O–Co–Pb and O–Pb–Co. Atoms within 0.35 Å of a plane are labelled, and values inside their cores mean nothing. Any specks or ragged edges where the density is low are numerical noise.

VASP averages an electron's electrostatic energy in the smooth density over a small sphere round each nucleus. Between atoms of one element, a lower energy tends to bind the core electrons more tightly. It isn't a core level, which also feels exchange and correlation, and the true shape of the atom's own shells inside its sphere. So calculated core levels can split by more or less. These are VASP's values in eV, with the atoms in order of atomic number.

```
 average (electrostatic) potential at core
       1-117.6649       2-117.9170       3-118.0870       4-117.9227       5-117.9691
       6-118.0877       7-117.9763       8-117.8997       9-117.8237      10-117.8115
      11-117.8087      12-117.9864      13-118.0130      14-117.8862      15-118.0074
      16-117.9000      17-118.1552      18-117.9780      19-118.0090      20-117.9029
      21-117.8228      22-117.9443      23-118.0694      24-116.9723      25-117.9839
      26-118.0694      27-117.9892      28-118.0694      29-117.4578      30-117.8876
      31-118.0246      32-117.5852      33-117.8871      34-118.0228      35-118.0865
      36-118.0072      37-117.8235      38-117.9805      39 -89.9289      40 -89.9285
      41 -89.7529      42 -89.8793      43 -90.1089      44 -89.7558      45 -89.8792
      46 -89.4779      47 -89.7550      48 -89.8798      49 -89.7920      50 -89.5332
      51 -89.7908      52 -89.9301      53 -89.9220      54 -89.9637      55 -90.0845
      56 -89.9601      57 -89.7461      58 -89.7602      59 -90.2546      60 -90.1702
      61 -91.7228      62 -89.7941      63 -54.6740      64 -54.5878
```

| Site | Energy at the core (eV) | Below the element's mean (eV) | Madelung potential of the Bader charges (V) | Of the nominal charges (V) |
| --- | --- | --- | --- | --- |
| Co1 | -89.927 | -0.02 | -19.37 | -37.63 |
| Co2 | -89.928 | -0.02 | -16.85 | -29.48 |
| Co3 | -89.755 | -0.19 | -18.98 | -46.14 |
| Co4 | -89.879 | -0.07 | -19.99 | -30.27 |
| Co5 | -90.109 | +0.16 | -19.81 | -51.51 |
| Co6 | -89.478 | -0.47 | -17.17 | -24.55 |
| Co7 | -89.792 | -0.16 | -17.90 | -30.82 |
| Co8 | -89.533 | -0.42 | -17.04 | -26.21 |
| Co9 | -89.964 | +0.01 | -18.65 | -37.01 |
| Co10 | -90.085 | +0.14 | -20.12 | -48.19 |
| Co11 | -89.960 | +0.01 | -18.72 | -31.66 |
| Co12 | -89.746 | -0.20 | -17.53 | -37.19 |
| Co13 | -89.760 | -0.19 | -19.27 | -27.76 |
| Co14 | -90.255 | +0.31 | -17.57 | -30.15 |
| Co15 | -90.170 | +0.22 | -20.56 | -34.40 |
| Co16 | -91.723 | +1.77 | -19.61 | -48.63 |
| Pb1 | -54.674 | +0.04 | -13.96 | -32.71 |
| Pb2 | -54.588 | -0.04 | -13.15 | -15.34 |
| O1 | -117.665 | -0.24 | +14.39 | +32.15 |
| O2 | -117.917 | +0.01 | +13.50 | +20.25 |
| O3 | -118.087 | +0.18 | +14.88 | +33.44 |
| O4 | -117.893 | -0.01 | +13.32 | +11.72 |
| O5 | -117.976 | +0.07 | +12.58 | +19.25 |
| O6 | -117.976 | +0.07 | +13.79 | +31.43 |
| O7 | -117.901 | -0.01 | +13.59 | +29.26 |
| O8 | -117.823 | -0.08 | +13.38 | +29.23 |
| O9 | -117.809 | -0.10 | +13.58 | +35.70 |
| O10 | -117.986 | +0.08 | +13.97 | +22.12 |
| O11 | -118.020 | +0.11 | +13.02 | +13.75 |
| O12 | -117.887 | -0.02 | +11.97 | +29.37 |
| O13 | -118.008 | +0.10 | +13.95 | +32.48 |
| O14 | -118.155 | +0.25 | +15.04 | +31.48 |
| O15 | -118.069 | +0.16 | +13.58 | +36.37 |
| O16 | -116.972 | -0.94 | +10.81 | +16.70 |
| O17 | -117.458 | -0.45 | +11.17 | +29.24 |
| O18 | -117.585 | -0.32 | +14.04 | +14.81 |

The Madelung potentials are Ewald sums over point charges at the other nuclei. A higher one binds electrons more tightly, but it leaves out the atom's own charge and the shapes of its neighbours, so it need not follow small shifts. Their energy, E = ½ Σ qV, is -9.88 eV per atom with the Bader charges and -36.29 with the nominal ones.
